# The statistical mechanics of BaSrHgPbO4

The nominal charges in BaSrHgPbO4 are Ba +2, Sr +2, Hg +2, Pb +2 and O -2. This works out the orderings within each of its polymorphs, which polymorph is lowest at each temperature, and whether it would split into other compounds. These energies come from a learned interatomic potential, not from DFT, and are for static structures at zero pressure. Heights are in meV per atom above the lowest state that the search found. A structure is given by its space group, its conventional cell in Å and degrees, and one atom of each site, with its Wyckoff position and fractional coordinates. Wave vectors and meshes refer to the primitive cell that was calculated, which isn't always the one printed. An atom's neighbours are those within 1.2 times the distance of its nearest, with each distance scaled by the two atoms' covalent radii, and any within the sum of those radii.

## Exchanges

The energy in eV to exchange two atoms and relax, from the cheapest to the dearest exchange tried:
In S1, in a cell of 32 atoms: Sr with Ba, 0.22 to 0.28; Sr with Hg, 1.81 to 2.31; Sr with Pb, 1.37 to 1.49; Ba with Hg, 2.15 to 2.53; Ba with Pb, 0.67; Hg with Pb, 1.97 to 2.17.
In S2, in a cell of 32 atoms: Sr with Ba, 0.09 to 0.14; Sr with Hg, 2.01 to 2.45; Sr with Pb, 1.49 to 1.86; Ba with Hg, 1.54 to 2.39; Ba with Pb, 1.07 to 1.50; Hg with Pb, 1.05 to 2.59.
In S5, in a cell of 64 atoms: Sr with Ba, 0.07 to 0.12; Sr with Hg, 1.97 to 2.72; Sr with Pb, 1.52 to 1.85; Ba with Hg, 2.05 to 2.52; Ba with Pb, 0.99 to 1.37; Hg with Pb, 1.07 to 2.74.
In S9, in a cell of 64 atoms: Sr with Ba, -0.01 to 0.15; Sr with Hg, 1.94 to 2.63; Sr with Pb, 1.25 to 1.93; Ba with Hg, 1.71 to 2.61; Ba with Pb, 0.95 to 1.38; Hg with Pb, 1.00 to 2.65.
In S10, in a cell of 64 atoms: Sr with Ba, -0.13 to 0.08; Sr with Hg, 2.15 to 2.69; Sr with Pb, 1.34 to 1.93; Ba with Hg, 1.61 to 2.45; Ba with Pb, 1.08 to 1.44; Hg with Pb, 1.00 to 2.61.
In S11, in a cell of 64 atoms: Sr with Ba, -0.04 to 0.13; Sr with Hg, 1.95 to 2.55; Sr with Pb, 1.40 to 1.89; Ba with Hg, 1.63 to 2.50; Ba with Pb, 1.04 to 1.42; Hg with Pb, 2.36 to 2.65.
In S12, in a cell of 64 atoms: Sr with Ba, -0.06 to 0.17; Sr with Hg, 1.89 to 2.78; Sr with Pb, 1.30 to 1.93; Ba with Hg, 1.64 to 2.57; Ba with Pb, 1.11 to 1.54; Hg with Pb, 1.30 to 2.58.
In S13, in a cell of 64 atoms: Sr with Ba, 0.00 to 0.14; Sr with Hg, 1.97 to 2.83; Sr with Pb, 1.48 to 2.04; Ba with Hg, 1.79 to 2.62; Ba with Pb, 1.14 to 1.51; Hg with Pb, 1.29 to 2.62.
In S14, in a cell of 64 atoms: Sr with Ba, -0.04 to 0.12; Sr with Hg, 1.89 to 2.62; Sr with Pb, 1.24 to 1.90; Ba with Hg, 1.40 to 2.43; Ba with Pb, 1.19 to 1.31; Hg with Pb, 0.99 to 2.85.
In S15, in a cell of 64 atoms: Sr with Ba, 0.00 to 0.15; Sr with Hg, 1.86 to 2.60; Sr with Pb, 1.38 to 1.88; Ba with Hg, 1.77 to 2.54; Ba with Pb, 1.17 to 1.53; Hg with Pb, 1.30 to 2.52.
In S17, in a cell of 64 atoms: Sr with Ba, -0.15 to 0.14; Sr with Hg, 2.17 to 2.71; Sr with Pb, 1.36 to 1.92; Ba with Hg, 1.87 to 2.52; Ba with Pb, 1.11 to 1.53; Hg with Pb, 1.32 to 2.65.
In S18, in a cell of 64 atoms: Sr with Ba, 0.04 to 0.10; Sr with Hg, 1.91 to 2.76; Sr with Pb, 1.39 to 1.93; Ba with Hg, 1.86 to 2.54; Ba with Pb, 1.15 to 1.41; Hg with Pb, 2.39 to 2.69.
In S1043, in a cell of 48 atoms: Sr with Ba, 0.03 to 0.46; Sr with Hg, 1.15 to 2.37; Sr with Pb, 0.03 to 1.29; Ba with Hg, 0.56 to 1.88; Ba with Pb, 0.36 to 1.12; Hg with Pb, -0.05 to 1.22.

## Framework F1

Framework F1 was taken from state S1. In its cell of 32 atoms, Sr, Ba, Hg and Pb share sites, which gives 63063000 arrangements. With the shared sites taken as alike it has space group C2/m, and 8 symmetry operations map the cell on itself. 2206 distinct ones were relaxed. A lattice cluster expansion proposed most of them, by importance sampling, but every energy is the potential's own. In 11 the atoms left the framework as they relaxed.

At 300 K, kT = 0.02585 eV. For F1, the 10 largest terms g exp(−ΔE/kT), with ΔE in eV for the cell of 32 atoms above its lowest ordering, and g the number of arrangements that an ordering stands for:
2 × exp(−0.0000/0.02585) = 2
8 × exp(−0.1907/0.02585) = 0.005008
8 × exp(−0.2218/0.02585) = 0.001506
8 × exp(−0.2229/0.02585) = 0.00144
8 × exp(−0.2778/0.02585) = 0.0001721
8 × exp(−0.3824/0.02585) = 3.01e-06
4 × exp(−0.3678/0.02585) = 2.653e-06
8 × exp(−0.4029/0.02585) = 1.361e-06
2 × exp(−0.3729/0.02585) = 1.088e-06
8 × exp(−0.4354/0.02585) = 3.88e-07
The other 2196 orderings add 1.566e-06.
Z = 2.008, so F = −kT ln Z = -0.0180 eV for the cell, or -0.56 meV/atom. The mean ΔE is 0.0008 eV, so S = ln Z + ⟨ΔE⟩/kT = 0.697 + 0.032 = 0.729 k for the cell, against ln 63063000 = 17.960 k for a random arrangement.

At 900 K, kT = 0.07756 eV. For F1, the 10 largest terms g exp(−ΔE/kT), with ΔE in eV for the cell of 32 atoms above its lowest ordering, and g the number of arrangements that an ordering stands for:
2 × exp(−0.0000/0.07756) = 2
8 × exp(−0.1907/0.07756) = 0.6844
8 × exp(−0.2218/0.07756) = 0.4584
8 × exp(−0.2229/0.07756) = 0.4517
8 × exp(−0.2778/0.07756) = 0.2225
8 × exp(−0.3824/0.07756) = 0.05775
8 × exp(−0.4029/0.07756) = 0.04433
4 × exp(−0.3678/0.07756) = 0.03488
8 × exp(−0.4354/0.07756) = 0.02917
8 × exp(−0.4411/0.07756) = 0.02711
The other 2196 orderings add 0.2714.
Z = 4.282, so F = −kT ln Z = -0.1128 eV for the cell, or -3.52 meV/atom. The mean ΔE is 0.1443 eV, so S = ln Z + ⟨ΔE⟩/kT = 1.454 + 1.861 = 3.315 k for the cell, against ln 63063000 = 17.960 k for a random arrangement.

For F1 against temperature: the mean energy and the free energy of the arrangements (meV/atom above the lowest state, without vibrations), their entropy and heat capacity (k per atom), the lowest ordering's share, and the Warren–Cowley parameters of nearest shared sites (Sr-Ba, Sr-Hg, Sr-Pb, Ba-Hg, Ba-Pb, Hg-Pb), which are negative where unlike neighbours are commoner than by chance. Where the atoms' sizes differ much, that shell can miss the longer bonds, and since the parameters are normalised by the overall composition they can then pass their usual bounds. An ordering's symmetry copies count as arrangements here. A random arrangement's entropy is 0.561 k per atom.
100 K: E 0.0, F -0.2, S 0.022, C 0.000, lowest 100%, α 0.00 -0.33 0.00 0.00 -0.33 0.00
200 K: E 0.0, F -0.4, S 0.022, C 0.000, lowest 100%, α 0.00 -0.33 0.00 0.00 -0.33 0.00
300 K: E 0.0, F -0.6, S 0.023, C 0.008, lowest 100%, α 0.00 -0.33 0.00 0.00 -0.33 0.00
450 K: E +0.4, F -0.9, S 0.033, C 0.051, lowest 94%, α 0.00 -0.33 -0.01 -0.01 -0.33 0.00
600 K: E +1.4, F -1.5, S 0.055, C 0.099, lowest 81%, α 0.01 -0.32 -0.02 -0.02 -0.32 0.00
750 K: E +2.8, F -2.3, S 0.080, C 0.124, lowest 63%, α 0.01 -0.30 -0.03 -0.03 -0.30 0.00
900 K: E +4.5, F -3.5, S 0.104, C 0.137, lowest 47%, α 0.02 -0.28 -0.05 -0.05 -0.28 0.00
1050 K: E +6.4, F -5.0, S 0.126, C 0.161, lowest 34%, α 0.03 -0.27 -0.06 -0.06 -0.27 0.00; 1.7% rests on samples worth 20 independent ones
1200 K: E +8.9, F -6.8, S 0.152, C 0.234, lowest 24%, α 0.03 -0.25 -0.07 -0.08 -0.25 0.00; 4.9% rests on samples worth 21 independent ones
1500 K: E +19.3, F -11.7, S 0.240, C 0.603, lowest 11%, α 0.02 -0.21 -0.08 -0.10 -0.21 0.00; 25% rests on samples worth 12 independent ones
1800 K: E +36.7, F -19.6, S 0.363, C 0.630, lowest 3.5%, α 0.01 -0.16 -0.08 -0.11 -0.18 0.00; 61% rests on samples worth 12 independent ones

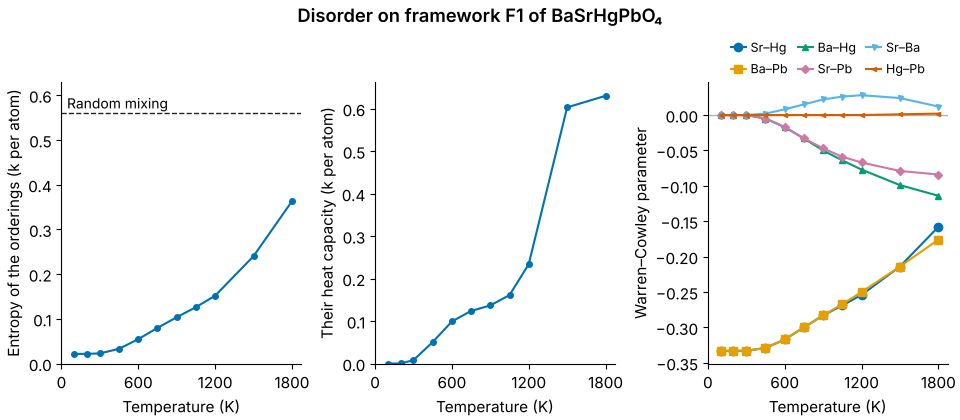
The orderings of framework F1 in equilibrium, without vibrations. Their entropy is 0.023 k per atom at 300 K and 0.104 at 900 K, against 0.561 for random mixing. A negative Warren–Cowley parameter means that unlike neighbours are commoner than by chance.

The lowest ordering of F1:
Cm; a 13.862, b 3.792, c 6.271, α 90.0, β 111.5, γ 90.0
Ba 2a 0.863 0.500 0.058
Sr 2a 0.627 0.500 0.223
Hg 2a 0.628 0.000 0.710
Pb 2a 0.880 0.000 0.571
O 2a 0.554 0.000 0.375
O 2a 0.707 0.000 0.046
O 2a 0.953 0.000 0.930
O 2a 0.788 0.500 0.587
Ba has 6 O at 2.56–2.86 Å; Sr has 6 O at 2.43–2.63 Å; Hg has 2 O at 1.97–1.99 Å; Pb has 3 O at 2.10–2.31 Å.
Volume 19.17 Å³/atom. Energy 0.0 meV/atom.

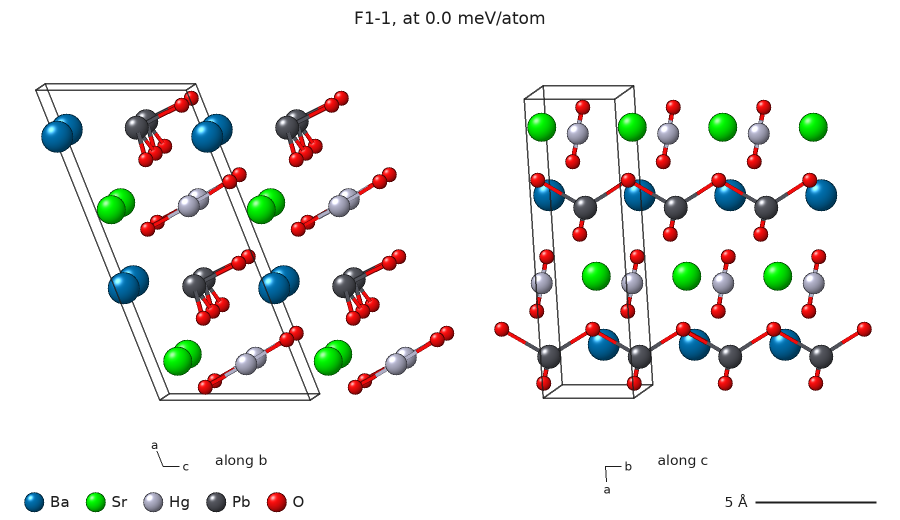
F1-1, at 0.0 meV/atom, seen along b (left) and along c (right), with its conventional cell outlined. The bonds of Ba and Sr are left out.

The special quasirandom structure of F1, relaxed:
P1; a 8.196, b 8.449, c 9.843, α 115.1, β 90.4, γ 106.6
Ba 0.099 0.407 0.571
Ba 0.189 0.326 0.912
Ba 0.915 0.820 0.661
Ba 0.711 0.204 0.732
Sr 0.344 0.904 0.826
Sr 0.472 0.687 0.459
Sr 0.256 0.155 0.208
Sr 0.022 0.586 0.281
Hg 0.252 0.042 0.534
Hg 0.850 0.943 0.371
Hg 0.607 0.456 0.110
Hg 0.656 0.344 0.402
Pb 0.434 0.807 0.175
Pb 0.548 0.570 0.772
Pb 0.989 0.708 0.968
Pb 0.772 0.103 0.071
O 0.606 0.662 0.044
O 0.605 0.825 0.738
O 0.094 0.978 0.951
O 0.201 0.616 0.858
O 0.388 0.146 0.741
O 0.422 0.377 0.458
O 0.816 0.542 0.740
O 0.986 0.136 0.647
O 0.184 0.712 0.547
O 0.107 0.950 0.325
O 0.602 0.957 0.406
O 0.753 0.640 0.369
O 0.881 0.301 0.326
O 0.884 0.326 0.013
O 0.307 0.557 0.205
O 0.518 0.180 0.085
Ba has 5 or 6 O at 2.54–3.06 Å (uncounted ones from 3.09); Sr has 4 or 6 O at 2.45–2.79 Å; Hg has 2 or 3 O at 2.01–2.45 Å (uncounted ones from 2.54); Pb has 3 O at 2.16–2.45 Å.
Volume 18.27 Å³/atom. Energy +95.4 meV/atom.

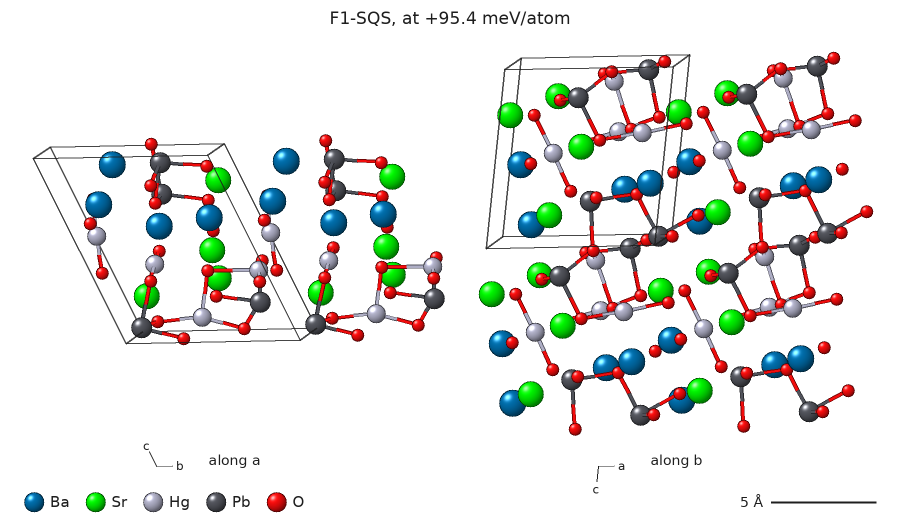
F1-SQS, at +95.4 meV/atom, seen along a (left) and along b (right), with its conventional cell outlined. The bonds of Ba and Sr are left out.

## Competing phases

435 phases of these elements were relaxed in the same potential. They are known or predicted structures, some with an element swapped. The lowest mixture of them with the composition BaSrHgPbO4, by shares of the atoms, with formation energies in eV per atom:
0.4375 of Ba2PbO4 (I4/mmm), -2.2471
0.4375 of Sr2PbO4 (Pbam), -2.2866
0.1250 of Hg (P-1), -0.0103
The mixture's formation energy is -1.9848 and that of the lowest state of BaSrHgPbO4 is -1.9447 eV per atom, so the crystal lies 40.1 meV/atom above the mixture at 0 K, without zero-point energy. At 0 K in this potential, BaSrHgPbO4 is unstable against decomposition into Ba2PbO4, Sr2PbO4 and Hg. A competing phase that the list lacks would raise that height.

Other phases, with the space group that each started in, its formation energy in eV per atom and its height in meV per atom above that mixture's plane, which isn't unique, as the mixture has fewer phases than elements:
SrO (Fm-3m) -3.050, 0
BaPb3O4 (P-62c) -1.605, 0
Ba3Pb2O7 (Cmcm) -2.112, +13
Ba7Pb17O24 (Pm) -1.669, +13
Hg (I4/mmm) 0.004, +15
Hg (P6/mmm) 0.006, +16
BaPbO2 (P21/c) -2.046, +17
Sr6PbO8 (Fm-3m) -2.676, +18
SrHgO2 (R-3m) -1.887, +18
Sr4PbO5 (I4) -2.644, +25
Ba4Pb3O10 (I4/mmm) -2.049, +25
Sr4PbO6 (R-3c) -2.534, +30
Sr5PbO6 (C2/m) -2.699, +34
BaPbO3 (I4/mcm) -1.917, +37
BaPbO3 (C2/m) -1.917, +37
BaPbO3 (Imma) -1.917, +37
BaPbO3 (Pnma) -1.917, +37
BaSr5O6 (C2/m) -3.000, +39
Sr2PbO4 (P42/ncm) -2.246, +41
Sr2PbO4 (Pccn) -2.246, +41
SrO (Cmcm) -3.009, +41
BaSr4O5 (C2/m) -2.992, +44
PbO (Pbcm) -1.102, +44
PbO (P4/nmm) -1.102, +44
Sr3PbO4 (I4/mmm) -2.530, +44
Sr2PbO4 (Cmce) -2.241, +46
SrPbO2 (P21/m) -2.051, +47
PbO (Pca21) -1.099, +47
BaPbO2 (C2/c) -2.016, +48
PbO (Pbcm) -1.098, +48
Ba4PbO6 (R-3c) -2.463, +51
BaHgO2 (R-3m) -1.817, +55
SrPbO3 (Pnma) -1.925, +56
BaSrPb2O6 (Pmc21) -1.911, +56
Sr3Pb2O7 (Cmcm) -2.103, +57
BaSr3O4 (Cmmm) -2.973, +60
BaSr2O3 (P-3m1) -2.962, +66
Sr2PbO3 (Immm) -2.345, +70
Hg15Pb (P-6m2) 0.012, +71
SrPbO3 (Imma) -1.906, +75
HgPbO (P4/nmm) -0.691, +77
BaSr3O4 (Pm-3m) -2.956, +77
Ba2PbO4 (Pbam) -2.169, +78
Ba3PbO4 (C2/m) -2.440, +82
Ba4Pb4O11 (Pm) -1.892, +84
Ba3Pb2O6 (I4/mmm) -2.092, +88
SrPbO3 (I4/mcm) -1.893, +88
Hg11Pb (P6/mmm) 0.015, +90
BaSrO2 (R-3m) -2.925, +91
Ba2PbO3 (P-1) -2.275, +95
Ba3Sr4O7 (Immm) -2.925, +95
Ba3SrHg4O8 (P321) -1.783, +96
BaHg18 (P-1) -0.140, +104
Hg8Pb (I4/mmm) 0.009, +105
BaHgO2 (P6322) -1.764, +107
BaHg19 (P4/mmm) -0.123, +110
Ba2SrO3 (Fddd) -2.893, +111
Ba4PbO5 (I4) -2.497, +117
Hg7Pb (Fm-3m) 0.011, +117
Hg17Pb2 (R-3m) 0.029, +120
BaSrO2 (P4/mmm) -2.896, +120
Ba2Pb3O8 (C2/m) -1.671, +124
Sr2Pb3O8 (C2/m) -1.692, +124
Ba4SrO5 (I4/m) -2.870, +125
Ba3SrO4 (Cmmm) -2.872, +126
Ba5SrO6 (C2/m) -2.865, +127
HgPb3O3 (R-3) -0.850, +134
BaHg11 (Pm-3m) -0.243, +137
BaO (Fm-3m) -2.844, +138
Ba3SrO4 (Pm-3m) -2.860, +139
Hg5Pb (Pmmn) 0.005, +144
Pb3O4 (Pbam) -1.050, +148
Pb3O4 (P42/mbc) -1.050, +148
BaO (Cmcm) -2.828, +154
Pb5O6 (P21/c) -1.023, +156
BaHg12 (C2/m) -0.190, +162
Hg13Pb3 (Amm2) 0.008, +163
SrHg15 (Cm) -0.132, +165
BaO (P63/mmc) -2.816, +166
BaHg11 (I41/amd) -0.213, +167
Hg4Pb (Immm) 0.005, +169
BaHg12 (I4/mmm) -0.177, +174
Pb3O4 (Pbam) -1.021, +178
BaHg11 (Cmmm) -0.196, +184
BaHg13 (Fm-3c) -0.141, +187
SrHg11 (Pm-3m) -0.203, +189
Hg7Pb2 (P-31m) 0.011, +192
Hg6Pb (P4/mmm) 0.072, +192
HgPbO2 (C2/c) -0.761, +193
SrHg11 (Cmmm) -0.185, +206
Hg3Pb (R-3m) 0.005, +208
Pb2O3 (P21/c) -1.003, +217
Ba2Hg17 (R-3m) -0.261, +217
Hg3Pb (P63/mmc) 0.025, +228
SrHg11 (I41/amd) -0.160, +231
Ba2Hg15 (C2/m) -0.300, +232
Sr2Pb7O16 (R-3) -1.316, +238
Pb2O3 (P21/m) -0.981, +238
Hg8Pb3 (P-1) 0.020, +240
BaHg8 (I4/mmm) -0.254, +250
Hg5Pb2 (R-3m) 0.021, +252
Hg7Pb3 (P-1) 0.017, +258
Ba2Hg16Pb (R3m) -0.260, +258
SrHg8 (Pnma) -0.256, +263
BaHg7 (Immm) -0.300, +266
BaHg6 (Pnma) -0.373, +272
BaO (P4/nmm) -2.707, +274
Sr2Hg17 (R-3m) -0.216, +277
SrHg8 (I4/mmm) -0.242, +277
Hg2Pb (Cm) 0.013, +280
Hg5Pb3 (P4/mmm) 0.004, +303
SrHg7 (I4/mmm) -0.266, +317
BaO2 (I4/mmm) -2.172, +320
Hg3Pb2 (R-3m) 0.002, +320
HgO (Pnma) -0.429, +332
HgO (P21/m) -0.429, +332
Pb3O5 (Cmce) -0.904, +334
HgO (P3221) -0.427, +335
HgO (P3121) -0.427, +335
SrHg6 (Pnma) -0.324, +340
Hg7Pb5 (Pmm2) 0.009, +340
BaO2 (Pnma) -2.139, +352
BaHg5 (C2/m) -0.397, +353
Ba2Hg13 (R-3m) -0.244, +358
SrO2 (C2/c) -2.176, +362
Hg6Pb5 (P-1) 0.004, +364
SrO2 (I4/mmm) -2.169, +368
SrO2 (C2/c) -2.169, +369
Hg2PbO4 (Pbam) -0.609, +370
HgPbO3 (R-3) -0.696, +370
PbO2 (Pbcn) -0.898, +370
Hg5Pb4 (I4/mmm) 0.019, +372
PbO2 (P42/mnm) -0.896, +372
BaSrO4 (C2/m) -2.138, +377
SrO2 (Pnma) -2.159, +379
Hg2PbO4 (C2/m) -0.600, +379
Ba7Hg31 (P-6m2) -0.436, +392
BaHg5 (Cmcm) -0.355, +395
BaO2 (P21/c) -2.090, +402
HgPb (P-3m1) 0.012, +407
SrHg5 (C2/m) -0.364, +409
Sr2Hg13 (R-3m) -0.206, +414
Hg2Pb3O8 (C2/m) -0.697, +416
BaHg4 (C2/m) -0.474, +424
BaHg4 (I4/m) -0.473, +426
Hg5Pb6 (P-1) 0.010, +440
Hg4Pb5 (I4/mmm) 0.013, +451
Hg3Pb4 (Cm) 0.010, +460
Ba3Hg13 (Amm2) -0.382, +460
Sr7Hg31 (P-6m2) -0.389, +465
Ba3Hg11 (Immm) -0.490, +471
SrHg5 (Pnma) -0.294, +479
Hg3Pb5 (P4/mmm) 0.008, +500
Sr3Hg13 (Amm2) -0.367, +502
SrHg4 (P21/c) -0.422, +504
SrHg5Pb2 (I4/mmm) -0.254, +521
HgPb2 (Immm) 0.006, +529
Sr14Hg51 (P-6) -0.460, +537
SrHg4Pb (P6/mmm) -0.359, +542
Sr3Hg11 (Immm) -0.440, +552
Hg2Pb5 (I4/mmm) 0.002, +562
Hg3Pb8 (C2/m) 0.005, +575
HgPb3 (P4/mmm) 0.002, +589
Ba2Hg6Pb (P-3m1) -0.489, +593
HgPb3 (Pm-3m) 0.010, +598
BaHg3 (P63/mmc) -0.515, +605
BaHg3 (Pmmn) -0.511, +609
Hg2Pb7 (P-31m) 0.009, +618
HgPb4 (R-3m) 0.005, +631
BaSrHg6 (P-6m2) -0.499, +639
Ba3Hg8Pb3 (Immm) -0.481, +646
Hg3Pb13 (Amm2) 0.015, +651
HgPb5 (Cmmm) 0.006, +658
SrHg3 (P63/mmc) -0.493, +661
SrHg3 (Cmcm) -0.493, +662
SrHg3 (Pmmn) -0.485, +670
Hg2Pb13 (P-1) 0.003, +680
Ba3Hg8 (Immm) -0.537, +684
HgPb7 (Fm-3m) 0.007, +691
HgPb6 (R-3) 0.022, +693
HgPb8 (I4/mmm) 0.002, +697
SrHg3 (P4/mbm) -0.445, +710
Ba2Hg5 (C2/m) -0.544, +734
HgPb15 (Cmmm) 0.003, +735
Sr3Hg8 (C2/m) -0.496, +762
BaHg2Pb2 (I4/mmm) -0.443, +763
BaHg2Pb (Cmcm) -0.542, +771
Pb (Fm-3m) 0.000, +780
Pb (P63/mmc) 0.005, +785
Pb (P63/mmc) 0.009, +789
BaHg2Pb (Fm-3m) -0.520, +793
Sr2Hg5 (C2/m) -0.520, +798
Ba2Hg4Pb3 (P-3m1) -0.452, +802
BaHg2 (Imma) -0.618, +872
BaHg2 (P6/mmm) -0.618, +872
SrHg2Pb (Fm-3m) -0.468, +879
Ba2SrHg6 (P6/mmm) -0.604, +901
BaSrHg4 (P6/mmm) -0.608, +905
Ba3Hg4Pb7 (C2/m) -0.437, +910
BaSrHg4 (Imm2) -0.603, +910
SrHg2Pb2 (C2/m) -0.324, +910
BaO4 (P21/c) -1.177, +922
BaSr2Hg6 (P6/mmm) -0.595, +926
BaHg2 (I4/mmm) -0.551, +939
SrHg2 (Imma) -0.596, +940
SrHg2 (P6/mmm) -0.592, +944
BaPb12 (I4/mmm) -0.093, +969
Ba2Hg3Pb (Cm) -0.646, +973
Ba2Hg3Pb (Fmmm) -0.628, +990
SrHg2 (I4/mmm) -0.533, +1004
Ba2Pb17 (R-3m) -0.137, +1029
Ba3Hg4Pb2 (C2/m) -0.632, +1029
BaPb8 (I4/mmm) -0.156, +1032
SrPb7 (Fm-3m) -0.189, +1067
SrPb8 (I4/mmm) -0.132, +1071
BaPb5 (P6/mmm) -0.295, +1097
BaHgPb (P63mc) -0.638, +1109
BaHgPb (C2/m) -0.635, +1111
Ba3O2 (I41md) -2.151, +1124
BaPb5 (Imma) -0.267, +1125
BaHgPb (P63/mmc) -0.617, +1129
BaPb4 (Cmcm) -0.354, +1160
SrPb5 (P6/mmm) -0.233, +1182
BaO6 (C2/c) -0.745, +1187
Ba2Hg3 (Cmcm) -0.592, +1195
Sr3Hg5 (Fdd2) -0.530, +1197
Ba3Pb11 (Immm) -0.363, +1204
SrHgPb (P63mc) -0.583, +1210
Ba3Hg2O (Cmcm) -1.267, +1213
BaSrHg3 (Cmcm) -0.594, +1220
BaPb3 (R-3m) -0.470, +1228
BaPb3 (P63/mmc) -0.468, +1230
SrPb4 (Cmcm) -0.306, +1236
BaPb3 (P4mm) -0.459, +1239
SrHgPb (C2/m) -0.554, +1239
Ba4SrPb15 (P4mm) -0.449, +1255
BaPb3 (Pm-3m) -0.438, +1259
SrHgPb (P63/mmc) -0.533, +1260
Sr2Hg3 (Cmcm) -0.574, +1267
BaSrPb6 (P3m1) -0.433, +1282
BaSrPb6 (P4/mmm) -0.425, +1290
BaSr2Pb9 (P4mm) -0.428, +1292
BaSr3Pb12 (P4mm) -0.425, +1299
BaSr4Pb15 (P4mm) -0.423, +1302
Ba3Hg2Pb3 (Cmcm) -0.657, +1307
SrPb3 (P4mm) -0.415, +1317
SrPb3 (Pm-3m) -0.413, +1320
SrPb3 (R-3m) -0.407, +1325
Ba5Hg2O2 (Fmmm) -1.461, +1350
Ba2HgPb2 (C2/m) -0.673, +1421
BaO10 (P4/mcc) -0.359, +1421
BaPb2 (P-3m1) -0.570, +1434
BaO10 (P4/mmm) -0.345, +1434
BaPb2 (Pnma) -0.565, +1438
BaPb2 (I41/amd) -0.502, +1502
O2 (C2/m) 0.000, +1512
O2 (C2/m) 0.000, +1513
O2 (P41212) 0.003, +1515
Ba3Pb5 (Cmcm) -0.639, +1517
Ba3PbO (Pnma) -1.595, +1534
Ba3PbO (Pm-3m) -1.593, +1535
Sr3PbO (Pm-3m) -1.653, +1559
SrPb2 (Pnma) -0.476, +1574
SrPb2 (P-3m1) -0.443, +1606
BaHg (Pm-3m) -0.617, +1613
Ba2O (Ibam) -1.846, +1625
Ba2Pb3 (P4/mbm) -0.623, +1625
Ba3HgO (Pm-3m) -1.346, +1628
Ba5SrHg6 (Cmmm) -0.612, +1630
Ba4SrHg5 (P4/mmm) -0.612, +1632
Ba3SrHg4 (P4/mmm) -0.610, +1638
Ba2SrHg3 (P4/mmm) -0.609, +1644
Sr3HgO (Pm-3m) -1.409, +1649
Ba6Hg5Pb (Immm) -0.637, +1657
Sr3Pb5 (Cmcm) -0.550, +1659
BaSrHg2 (Fm-3m) -0.605, +1660
Ba2O (P4/nmm) -1.801, +1670
BaSr2Hg3 (P4/mmm) -0.605, +1672
BaSr3Hg4 (P4/mmm) -0.601, +1681
BaSr4Hg5 (P4/mmm) -0.603, +1682
BaSr5Hg6 (Cmmm) -0.601, +1687
Ba3Pb4 (P42/mnm) -0.657, +1696
Ba3Pb4 (Cmmm) -0.657, +1696
SrHg (Pm-3m) -0.603, +1697
Ba2HgPb (Fm-3m) -0.708, +1715
SrHg (Pnma) -0.573, +1727
Sr2Pb3 (P4/mbm) -0.564, +1740
Sr2HgPb (Fm-3m) -0.693, +1799
Sr3Pb4 (Cmcm) -0.567, +1846
BaPb (Cmcm) -0.735, +1880
Ba6Hg5 (Immm) -0.547, +1885
BaSrPb2 (Amm2) -0.696, +1954
Ba6Hg3O (Cmc21) -0.870, +1955
Sr6Hg5 (Immm) -0.528, +1980
SrPb (Cmcm) -0.670, +2014
Ba9Pb3O2 (P-3m1) -1.212, +2032
SrPb (Pnma) -0.650, +2034
Ba4Hg3 (R-3m) -0.503, +2045
Sr9Pb3O2 (P-3m1) -1.270, +2063
Ba5Pb4 (Pnma) -0.699, +2120
Ba5Pb4 (C2/m) -0.698, +2121
Ba4HgO (Cmcm) -1.093, +2127
Sr4Hg3 (R-3m) -0.486, +2140
Ba2Sr3Pb4 (P21/c) -0.706, +2159
Sr4HgO (P21/m) -1.131, +2181
Ba3Hg2 (P4/mbm) -0.474, +2200
Sr5Pb4 (Pnma) -0.663, +2233
Sr3Hg2 (P4/mbm) -0.492, +2265
Ba6Pb2O (P21/c) -1.036, +2272
Ba3Pb2 (P43212) -0.697, +2285
Ba5Hg3 (P4/mmm) -0.482, +2303
Sr6Hg2O (P21/c) -0.900, +2330
Sr6Pb2O (P21/c) -1.070, +2330
Ba5Hg3 (I4/mcm) -0.441, +2344
Ba5Hg3 (P63/mcm) -0.432, +2353
Ba5Pb3 (P4/ncc) -0.688, +2386
Ba5Pb3 (I4/mcm) -0.687, +2387
Sr5Hg3 (P4/mmm) -0.462, +2409
Sr5Hg3 (I4/mcm) -0.454, +2417
Sr5Hg3 (P63/mcm) -0.435, +2436
Ba5Pb3 (P63/mcm) -0.634, +2440
Sr3Pb2 (P4/mbm) -0.616, +2449
Sr5Pb3 (I4/mcm) -0.660, +2500
Ba2Hg (I4/mmm) -0.438, +2532
Sr5Pb3 (P63/mcm) -0.629, +2532
Ba2Pb (Pnma) -0.677, +2550
Ba2Hg (Pnma) -0.409, +2561
Ba3SrHg2 (P4mm) -0.430, +2563
BaSrPb (Pnma) -0.695, +2578
BaSrHg (I4mm) -0.425, +2591
Ba2Pb (Fm-3m) -0.615, +2612
BaSr3Hg2 (P4mm) -0.419, +2620
BaSr3Pb2 (Pmc21) -0.673, +2623
Sr2Hg (I4/mmm) -0.415, +2647
Sr2Hg (Pnma) -0.401, +2661
Sr2Pb (Pnma) -0.657, +2662
Sr2Pb (Fm-3m) -0.623, +2696
Ba5Hg2 (C2/c) -0.342, +2839
Sr7Hg3 (P63mc) -0.367, +2848
Sr5Hg2 (C2/c) -0.357, +2923
Sr5Pb2 (C2/c) -0.516, +2984
Ba3Hg (P4/mmm) -0.311, +3029
Ba3Hg (Pnma) -0.292, +3048
Ba2SrHg (P4/mmm) -0.321, +3054
BaSr2Hg (I4/mmm) -0.311, +3099
Ba3Hg (P63/mmc) -0.217, +3124
Sr3Hg (Pnma) -0.311, +3133
BaSr6Hg2 (C2/m) -0.269, +3287
Ba4Hg (I4/mmm) -0.242, +3320
BaSr3Hg (Cm) -0.242, +3404
Ba5Hg (C2/m) -0.180, +3530
Sr5Hg (P4/mmm) -0.195, +3631
Ba13Hg2 (P-1) -0.105, +3753
Ba (Im-3m) 0.000, +4450
Ba (Cmcm) 0.000, +4450
Ba (Fm-3m) 0.014, +4464
Ba13Sr2 (P-1) 0.001, +4470
Ba6Sr (R-3m) 0.001, +4471
Ba5Sr (Cmmm) 0.001, +4475
Ba4Sr (R-3m) 0.002, +4479
Ba8Sr (I4/mmm) 0.014, +4479
Ba7Sr (Fm-3m) 0.014, +4481
Ba3Sr (P2/m) 0.001, +4486
Ba3Sr (Fm-3m) 0.002, +4487
Ba13Sr3 (Amm2) 0.014, +4490
Ba5Sr2 (R-3m) 0.002, +4491
Ba7Sr2 (P-31m) 0.013, +4494
Ba3Sr (P63/mmc) 0.012, +4497
Ba3Sr (I4/mmm) 0.014, +4498
Ba8Sr3 (C2/m) 0.013, +4500
Ba2Sr (I4/mmm) 0.006, +4502
Ba5Sr3 (Cmmm) 0.002, +4504
Ba7Sr5 (C2/m) 0.005, +4513
Ba4Sr3 (I4/mmm) 0.006, +4515
Ba5Sr4 (I4/mmm) 0.006, +4517
Ba3Sr2 (R-3m) 0.013, +4518
BaSr (Cmmm) 0.004, +4524
BaSr (P4/mmm) 0.006, +4525
BaSr (C2/m) 0.008, +4527
BaSr (Cm) 0.008, +4527
Ba4Sr5 (I4/mmm) 0.008, +4535
Ba5Sr7 (C2/m) 0.007, +4538
Ba3Sr4 (I4/mmm) 0.010, +4539
Ba2Sr3 (R-3m) 0.010, +4543
Ba3Sr5 (Cmmm) 0.007, +4544
BaSr2 (I4/mmm) 0.006, +4548
Ba11Sr3 (Immm) 0.072, +4551
BaSr2 (C2/m) 0.010, +4552
BaSr2 (C2/m) 0.010, +4552
Ba3Sr7 (Amm2) 0.006, +4553
Ba2Sr5 (C2/m) 0.006, +4555
BaSr3 (I4/mmm) 0.005, +4559
BaSr3 (P63/mmc) 0.007, +4561
BaSr3 (Fm-3m) 0.008, +4561
Ba2Sr7 (P-31m) 0.006, +4563
Ba2Sr7 (P-3m1) 0.009, +4567
BaSr4 (R-3m) 0.006, +4567

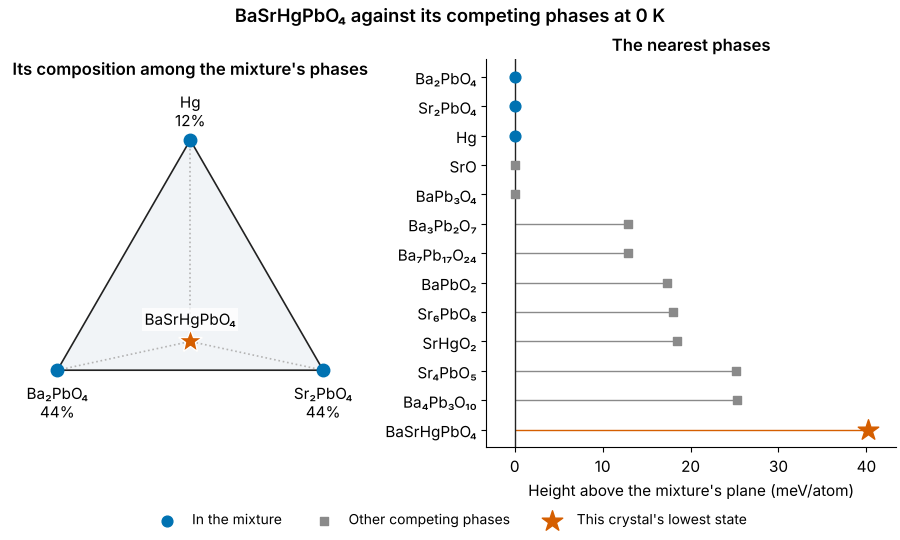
At 0 K the lowest state of BaSrHgPbO4 lies 40.1 meV/atom above the lowest mixture of the competing phases that were tried, which by shares of the atoms is 44% Ba2PbO4, 44% Sr2PbO4 and 12% Hg. On the right, the lowest form of each nearby phase is set against a plane through the mixture's energies. With fewer phases than elements that plane isn't unique, so the other phases' heights depend on its choice.

## The polymorphs against temperature

A polymorph is one ordered structure, or one framework with all its orderings, and states of nearly the same structure count as one. Its free energy is its static energy, with the free energy of its own orderings if it has any, plus harmonic vibrations, which for a framework are interpolated between those of up to three orderings. The symmetry copies of a framework's lowest ordering don't count as entropy in it. Polymorphs don't mix: at each temperature the crystal takes the one of lowest free energy. The harmonic estimate flatters floppy frameworks, above all when hot, and knows nothing of melting. Orderings are worked out for only a few frameworks at most, so any other polymorph has no entropy of mixing, and its free energy is an upper bound.

The polymorphs in order of free energy at 300 K, with the space group (at a tolerance of its own, so it can differ from the other tables') and the volume in Å³/atom of the lowest state, and the energy in meV per atom above the products: static, and then the free energy at 100, 300, 600 and 900 K:
F1, Cm, 19.17: +40.1; +40.7, +41.6, +50.4, +90.1 (orderings of one framework)
S21, P1, 19.70: +42.6; +43.8, +44.5, +53.0, +94.5 (its lowest state is S4)
S6, P1, 19.70: +42.8; +44.0, +44.9, +54.2, +96.2
S51, P1, 19.71: +45.5; +46.2, +46.3, +55.0, +96.8
S60, P1, 19.70: +45.7; +46.4, +46.5, +55.2, +97.1
S34, P1, 19.70: +44.9; +45.9, +46.5, +56.1, +98.8
S20, P1, 19.68: +44.1; +45.4, +46.6, +57.0, +100.6
S28, P1, 19.71: +44.6; +45.8, +46.8, +56.9, +100.1
S86, P-1, 19.31: +46.2; +46.5, +47.2, +56.4, +98.7
S40, P1, 19.68: +45.2; +46.5, +47.6, +58.0, +101.5
S161, P21, 18.50: +49.7; +48.8, +48.1, +55.1, +95.2
S129, P1, 19.78: +47.6; +48.3, +48.4, +57.2, +99.1
S250, P-1, 17.87: +58.0; +56.3, +56.1, +63.3, +103.4
S409, Pm, 19.05: +65.8; +65.9, +66.2, +75.0, +116.7

Would BaSrHgPbO4 split into other compounds? At each temperature in K, its lowest polymorph, that polymorph's free energy in meV per atom above the products', so that it splits where this is positive, and the reaction:
0 (static): S1, +40.1; 2 BaSrHgPbO4 → Ba2PbO4 + Sr2PbO4 + 2 Hg
100: F1, +40.7; 2 BaSrHgPbO4 → Ba2PbO4 + Sr2PbO4 + 2 Hg
200: F1, +41.1; 2 BaSrHgPbO4 → Ba2PbO4 + Sr2PbO4 + 2 Hg
300: F1, +41.6; 2 BaSrHgPbO4 → Ba2PbO4 + Sr2PbO4 + 2 Hg
450: F1, +42.0; 2 BaSrHgPbO4 → Ba2PbO4 + Sr2PbO4 + 2 Hg
600: F1, +50.4; 2 BaSrHgPbO4 → Ba2PbO4 + Sr2PbO4 + 2 Hg (gas)
750: F1, +70.6; 2 BaSrHgPbO4 → Ba2PbO4 + Sr2PbO4 + 2 Hg (gas)
900: F1, +90.1; 2 BaSrHgPbO4 → Ba2PbO4 + Sr2PbO4 + 2 Hg (gas)

In this potential, at 100, 200, 300 and 450 K BaSrHgPbO4 is unstable, and would split into Ba2PbO4, Hg and Sr2PbO4; at 600, 750 and 900 K it is unstable, and would split into Ba2PbO4, Sr2PbO4 and Hg gas. The products are the lowest mixture of the competing phases at each temperature, as ordered harmonic solids or ideal gases at 1 bar. There are no liquids, so a temperature at which a gas appears is rough. They form no solid solutions, which flatters a hot crystal. Nothing here says how fast it would split. Sr2PbO4 and Hg had over 1% of imaginary modes in a small supercell, which were counted as real, so the products' free energy is rough.

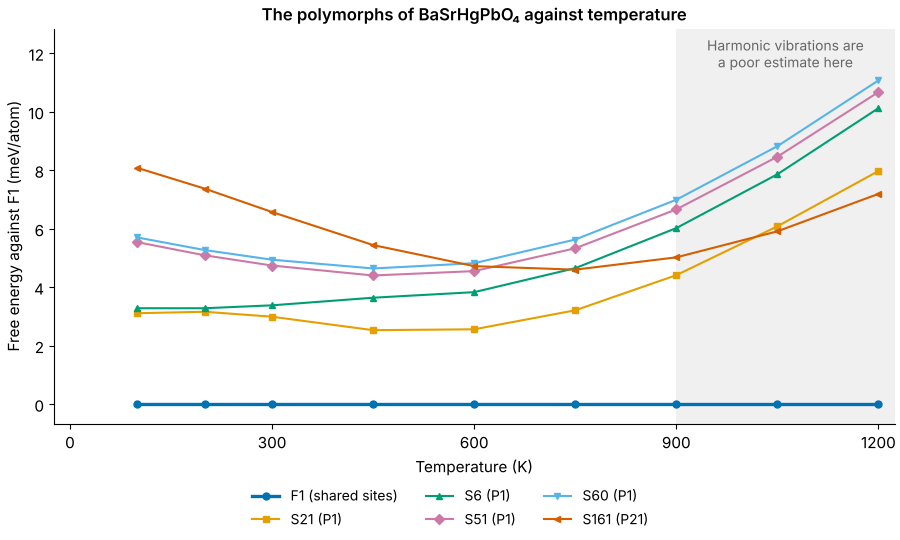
The free energies of the 6 polymorphs that come nearest to the lowest at some temperature up to 900 K, each with harmonic vibrations and any orderings of its own. The lowest is F1 from 100 to 900 K. The next is S21 at 300 K, 3.0 meV/atom higher, and S21 at 900 K, 4.4 meV/atom higher.

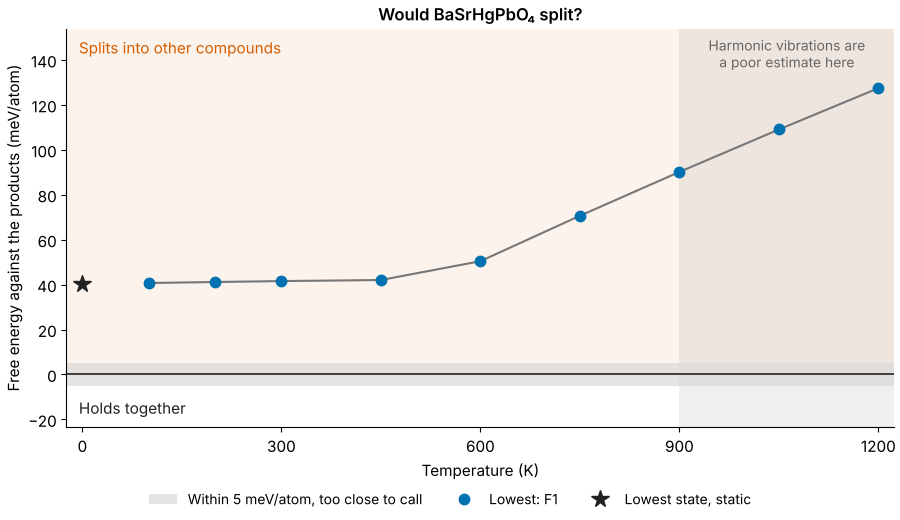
The free energy of the lowest polymorph against the lowest products at each temperature, in the learned potential with harmonic vibrations on both sides. It lies at +41.6 meV/atom at 300 K and +90.1 at 900 K. The products are Ba2PbO4, Hg and Sr2PbO4 at 300 K, and Ba2PbO4, Sr2PbO4 and Hg gas at 900 K. They form no solid solutions, and nothing is allowed to melt.
